# The vibrations of CsRbZn3AuH9

The nominal charges in CsRbZn3AuH9 are Cs +1, Rb +1, Zn +2, Au +1 and H -1. These are the harmonic vibrations of its low states, in a learned interatomic potential.

## S1, at 0.0 meV/atom

Harmonic phonons, in a supercell of 120 atoms: the mean frequency is 18.65 THz and the highest 127.98 THz.
At the few wave vectors tested for instability, no mode lies below 0.3i THz.
The zero-point energy is 115.7 meV/atom. The vibrational free energy is 75.4 meV/atom at 300 K and -145.7 at 900 K, with entropies of 2.82 and 5.40 k per atom.

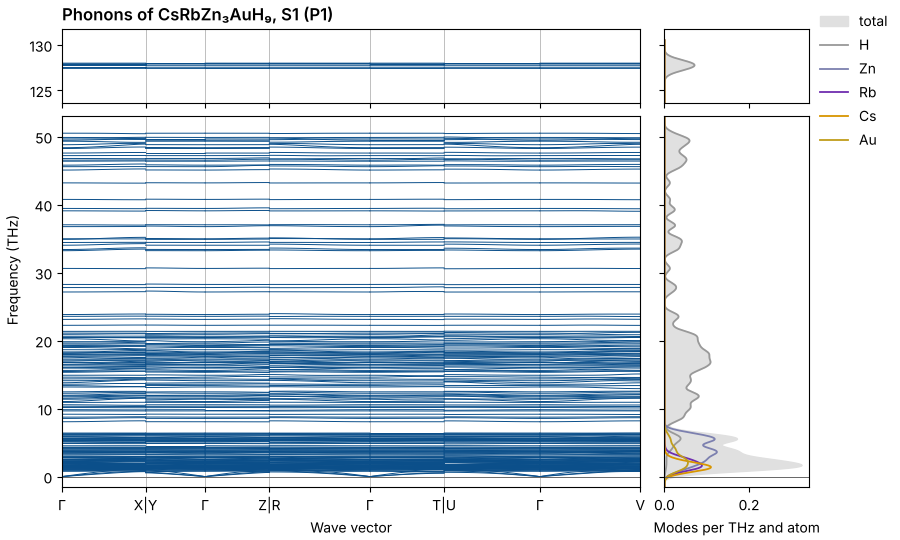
The phonon dispersion of S1, the lowest state, and its density of states by element, from finite displacements in a supercell of 480 atoms in the learned potential, with no splitting of longitudinal and transverse optical modes at Γ (the frequency axis is broken). No branch is imaginary. The top tenth of the frequency range, which ends near 128.0 THz, is 100% H by kinetic energy, and the lowest 15% of the modes are 35% Cs, 26% Rb, 21% Zn and 17% Au.

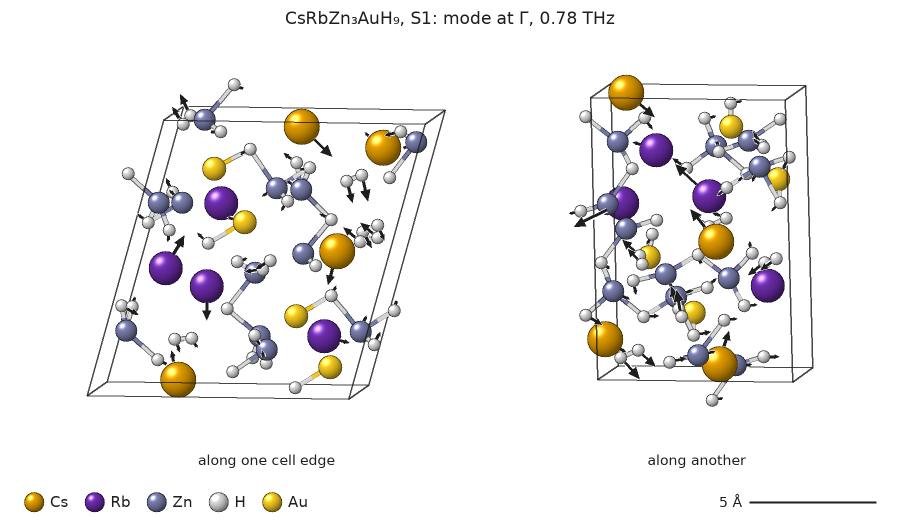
The lowest optical mode at Γ, in S1: 0.78 THz (26 cm⁻¹). By kinetic energy it is 48% Cs and 41% Rb. The arrows give the atoms' displacements, much enlarged and seen along two edges of the cell. Those under 15% of the largest are left out.

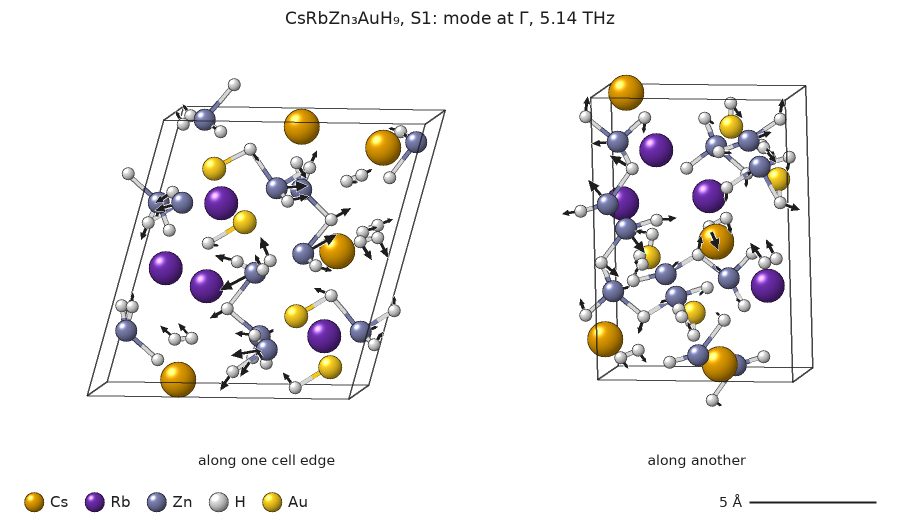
The mode at Γ in which Zn carries most of the motion, in S1: 5.14 THz (172 cm⁻¹). By kinetic energy it is 93% Zn. The arrows give the atoms' displacements, much enlarged and seen along two edges of the cell. Those under 15% of the largest are left out.

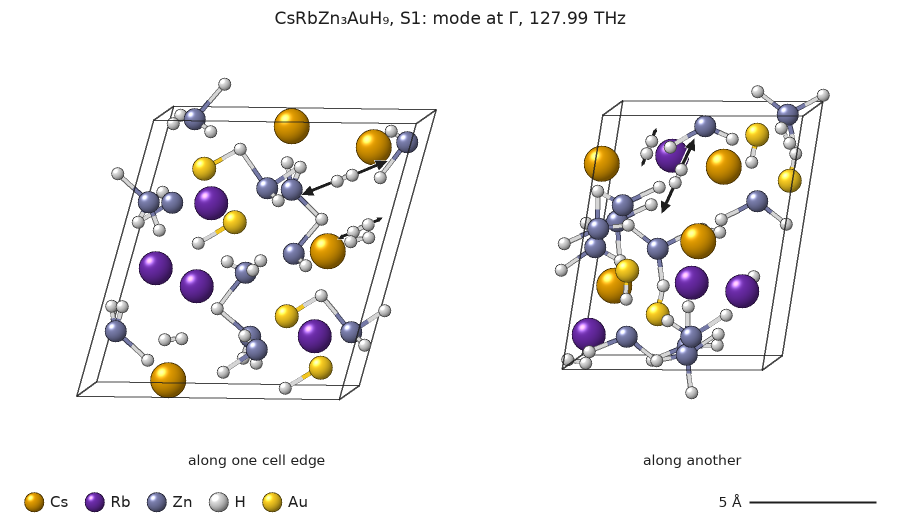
The highest mode at Γ, in S1: 127.99 THz (4269 cm⁻¹). By kinetic energy it is 100% H. The arrows give the atoms' displacements, much enlarged and seen along two edges of the cell. Those under 15% of the largest are left out.

## S7, at +0.6 meV/atom

Harmonic phonons, in a supercell of 120 atoms: the mean frequency is 18.70 THz and the highest 128.29 THz.
At the few wave vectors tested for instability, no mode lies below 0.3i THz.
The zero-point energy is 116.0 meV/atom. The vibrational free energy is 75.1 meV/atom at 300 K and -147.2 at 900 K, with entropies of 2.85 and 5.42 k per atom.

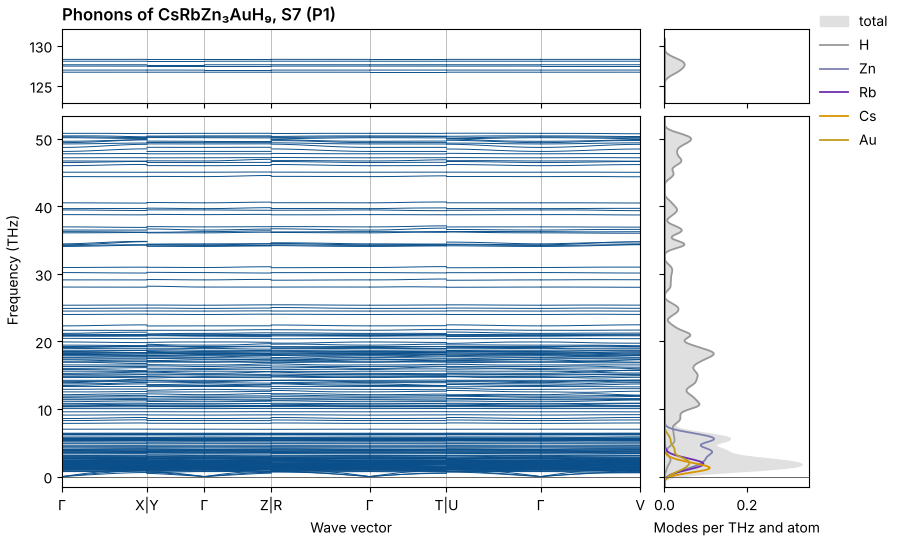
The phonon dispersion of S7, at +0.6 meV/atom, and its density of states by element, from finite displacements in a supercell of 480 atoms in the learned potential, with no splitting of longitudinal and transverse optical modes at Γ (the frequency axis is broken). No branch is imaginary. The top tenth of the frequency range, which ends near 128.3 THz, is 100% H by kinetic energy, and the lowest 15% of the modes are 35% Cs, 24% Rb, 21% Zn and 17% Au.

## S8, at +0.7 meV/atom

Harmonic phonons, in a supercell of 120 atoms: the mean frequency is 18.66 THz and the highest 128.19 THz.
At the few wave vectors tested for instability, no mode lies below 0.3i THz.
The zero-point energy is 115.8 meV/atom. The vibrational free energy is 75.0 meV/atom at 300 K and -147.1 at 900 K, with entropies of 2.84 and 5.42 k per atom.

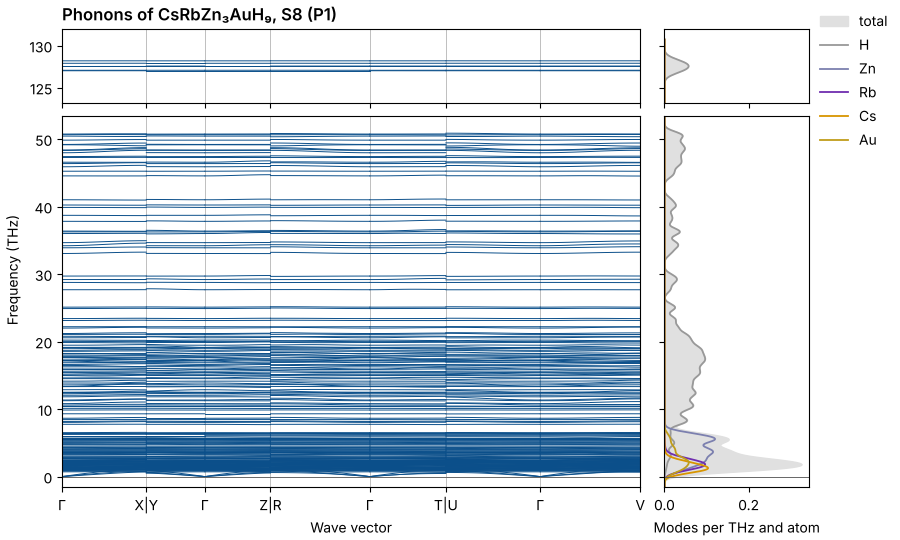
The phonon dispersion of S8, at +0.7 meV/atom, and its density of states by element, from finite displacements in a supercell of 480 atoms in the learned potential, with no splitting of longitudinal and transverse optical modes at Γ (the frequency axis is broken). No branch is imaginary. The top tenth of the frequency range, which ends near 128.2 THz, is 100% H by kinetic energy, and the lowest 15% of the modes are 35% Cs, 25% Rb, 21% Zn and 17% Au.
